# Local structure and the atoms' vibrations: MgAlAt5, polymorph S5

The nominal charges in MgAlAt5 are Mg +2, Al +3 and At -1.

The potential here is PET-MAD (pet-mad-s v1.6.0), an open one that learned r²SCAN and covers these elements. It has no spin–orbit coupling, and no bar covers that. At is given a mass of 209.99, and the heat and damage of radioactive decay are left out.

Total scattering and X-ray absorption fine structure see distances between atoms, blurred by vibration. Neighbours tend to move together, so the blur is less than their separate motions would give. For two atoms joined by the unit vector d, the mean square relative displacement is σ² = d·U₁·d + d·U₂·d − 2⟨(d·u₁)(d·u₂)⟩, where U is an atom's own mean square displacement and the last term is summed over all the phonons with their phases.

## Polymorph S5

The phonons are PET-MAD's, from a supercell of 168 atoms and a mesh of 12×10×4 wave vectors. Distances are those of its static structure, with no thermal expansion.

### Near contacts

Each row is a set of contacts that symmetry makes equal, in the first shell of its two elements. Two elements are listed if their shortest distance is within 1.25 times the larger of their nearest-neighbour distances. A shell ends at the widest gap in their distances that begins within 1.35 times the shortest. σ² is in Å². The last column is the share of the two atoms' separate motion at 300 K that their moving together removes.

| Pair | Length (Å) | In the primitive cell | σ² at 20 K | σ² at 100 K | σ² at 200 K | σ² at 300 K | σ² at 450 K | σ² at 600 K | Correlation |
| --- | --- | --- | --- | --- | --- | --- | --- | --- | --- |
| Mg–At | 3.048 | 1 | 0.0058 | 0.0088 | 0.0150 | 0.0218 | 0.0322 | 0.0427 | 64% |
| Mg–At | 3.048 | 1 | 0.0058 | 0.0089 | 0.0152 | 0.0221 | 0.0326 | 0.0433 | 63% |
| Mg–At | 3.053 | 1 | 0.0058 | 0.0088 | 0.0150 | 0.0218 | 0.0322 | 0.0427 | 64% |
| Mg–At | 3.056 | 1 | 0.0058 | 0.0090 | 0.0155 | 0.0225 | 0.0332 | 0.0440 | 63% |
| Mg–At | 3.056 | 1 | 0.0059 | 0.0090 | 0.0155 | 0.0224 | 0.0331 | 0.0439 | 63% |
| Mg–At | 3.057 | 1 | 0.0059 | 0.0091 | 0.0157 | 0.0228 | 0.0338 | 0.0448 | 62% |
| Mg–At | 3.059 | 1 | 0.0059 | 0.0091 | 0.0157 | 0.0229 | 0.0338 | 0.0448 | 61% |
| Mg–At | 3.061 | 1 | 0.0059 | 0.0091 | 0.0156 | 0.0227 | 0.0335 | 0.0444 | 62% |
| Mg–At | 3.063 | 1 | 0.0059 | 0.0092 | 0.0159 | 0.0230 | 0.0340 | 0.0451 | 62% |
| Mg–At | 3.065 | 1 | 0.0059 | 0.0092 | 0.0159 | 0.0230 | 0.0341 | 0.0452 | 62% |
| Mg–At | 3.066 | 1 | 0.0060 | 0.0093 | 0.0160 | 0.0233 | 0.0345 | 0.0457 | 63% |
| Mg–At | 3.068 | 1 | 0.0059 | 0.0094 | 0.0163 | 0.0236 | 0.0349 | 0.0463 | 60% |
| Mg–At | 3.069 | 1 | 0.0059 | 0.0094 | 0.0162 | 0.0236 | 0.0348 | 0.0462 | 61% |
| Mg–At | 3.070 | 1 | 0.0061 | 0.0096 | 0.0166 | 0.0242 | 0.0358 | 0.0475 | 63% |
| Mg–At | 3.072 | 1 | 0.0060 | 0.0095 | 0.0164 | 0.0239 | 0.0353 | 0.0469 | 62% |
| Mg–At | 3.076 | 1 | 0.0061 | 0.0097 | 0.0168 | 0.0245 | 0.0363 | 0.0481 | 61% |
| Mg–At | 3.078 | 1 | 0.0062 | 0.0098 | 0.0170 | 0.0247 | 0.0365 | 0.0485 | 61% |
| Mg–At | 3.080 | 1 | 0.0063 | 0.0100 | 0.0175 | 0.0255 | 0.0377 | 0.0500 | 61% |
| Mg–At | 3.081 | 1 | 0.0063 | 0.0101 | 0.0175 | 0.0255 | 0.0378 | 0.0502 | 60% |
| Mg–At | 3.083 | 1 | 0.0061 | 0.0099 | 0.0173 | 0.0253 | 0.0374 | 0.0496 | 60% |
| Mg–At | 3.083 | 1 | 0.0063 | 0.0101 | 0.0177 | 0.0258 | 0.0382 | 0.0506 | 60% |
| Mg–At | 3.088 | 1 | 0.0064 | 0.0103 | 0.0180 | 0.0263 | 0.0390 | 0.0517 | 59% |
| Mg–At | 3.091 | 1 | 0.0063 | 0.0103 | 0.0181 | 0.0264 | 0.0391 | 0.0519 | 59% |
| Mg–At | 3.094 | 1 | 0.0065 | 0.0106 | 0.0187 | 0.0273 | 0.0404 | 0.0537 | 58% |
| Al–At | 2.569 | 1 | 0.0021 | 0.0022 | 0.0027 | 0.0035 | 0.0047 | 0.0061 | 95% |
| Al–At | 2.570 | 1 | 0.0021 | 0.0022 | 0.0027 | 0.0034 | 0.0047 | 0.0061 | 95% |
| Al–At | 2.571 | 1 | 0.0021 | 0.0022 | 0.0027 | 0.0035 | 0.0048 | 0.0062 | 95% |
| Al–At | 2.572 | 1 | 0.0021 | 0.0022 | 0.0027 | 0.0035 | 0.0048 | 0.0062 | 95% |
| Al–At | 2.603 | 1 | 0.0023 | 0.0024 | 0.0031 | 0.0040 | 0.0056 | 0.0072 | 93% |
| Al–At | 2.603 | 1 | 0.0023 | 0.0024 | 0.0031 | 0.0040 | 0.0055 | 0.0072 | 94% |
| Al–At | 2.604 | 1 | 0.0023 | 0.0024 | 0.0031 | 0.0040 | 0.0055 | 0.0071 | 93% |
| Al–At | 2.604 | 1 | 0.0023 | 0.0024 | 0.0031 | 0.0040 | 0.0056 | 0.0072 | 94% |
| Al–At | 2.769 | 1 | 0.0032 | 0.0037 | 0.0054 | 0.0074 | 0.0106 | 0.0139 | 87% |
| Al–At | 2.771 | 1 | 0.0032 | 0.0038 | 0.0054 | 0.0075 | 0.0108 | 0.0142 | 87% |
| Al–At | 2.773 | 1 | 0.0032 | 0.0038 | 0.0055 | 0.0075 | 0.0109 | 0.0143 | 87% |
| Al–At | 2.774 | 1 | 0.0033 | 0.0038 | 0.0056 | 0.0077 | 0.0111 | 0.0146 | 88% |
| Al–At | 2.774 | 1 | 0.0032 | 0.0038 | 0.0055 | 0.0077 | 0.0110 | 0.0145 | 88% |
| Al–At | 2.776 | 1 | 0.0033 | 0.0038 | 0.0056 | 0.0077 | 0.0111 | 0.0145 | 86% |
| Al–At | 2.779 | 1 | 0.0033 | 0.0039 | 0.0056 | 0.0078 | 0.0113 | 0.0148 | 88% |
| Al–At | 2.780 | 1 | 0.0033 | 0.0039 | 0.0057 | 0.0079 | 0.0114 | 0.0150 | 88% |

Where a shell is narrow, a measurement sees its thermal σ² and the static variance of its lengths added together. By kind, and split at any gap of over 0.2 Å, these are:

| Pair | Contacts in the primitive cell | Mean length (Å) | Static variance (Å²) | Thermal σ² at 20 K (Å²) | At 300 K | Range of lengths (Å) | Range of σ² at 300 K |
| --- | --- | --- | --- | --- | --- | --- | --- |
| Mg–At | 24 | 3.069 | 0.0002 | 0.0060 | 0.0240 | 3.048 to 3.094 | 0.0218 to 0.0273 |
| Al–At | 16 | 2.681 | 0.0089 | 0.0027 | 0.0057 | 2.569 to 2.780 | 0.0034 to 0.0079 |

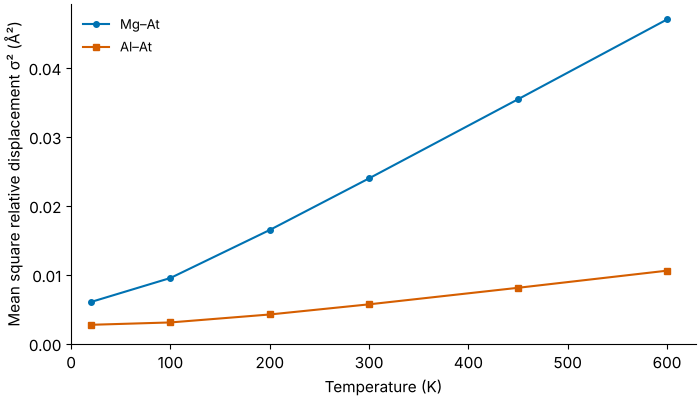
The mean σ² of each kind of near contact in S5. A stiff bond has a small value that rises slowly.

### Pair distribution

Every pair within 13.5 Å adds a Gaussian of variance σ² at its distance. With ρᵢⱼ(r) the pairs of two elements per Å and per atom, each counted from both of its atoms, ρ the atoms per Å³ and w an element's weight, G(r) = Σ wᵢ·wⱼ·ρᵢⱼ(r)/(⟨w⟩²·r) − 4πr·ρ. Here ρ = 1/42.551. For X-rays w is taken as the atomic number. At 300 K, in 1/Å²:

| r (Å) | X-rays |
| --- | --- |
| 1.20 | −0.35 |
| 1.30 | −0.38 |
| 1.40 | −0.41 |
| 1.50 | −0.44 |
| 1.60 | −0.47 |
| 1.70 | −0.50 |
| 1.80 | −0.53 |
| 1.90 | −0.56 |
| 2.00 | −0.59 |
| 2.10 | −0.62 |
| 2.20 | −0.65 |
| 2.30 | −0.68 |
| 2.40 | −0.70 |
| 2.50 | −0.58 |
| 2.60 | −0.37 |
| 2.70 | −0.52 |
| 2.80 | −0.50 |
| 2.90 | −0.56 |
| 3.00 | −0.55 |
| 3.10 | −0.57 |
| 3.20 | −0.71 |
| 3.30 | −0.87 |
| 3.40 | −0.97 |
| 3.50 | −1.02 |
| 3.60 | −1.04 |
| 3.70 | −1.02 |
| 3.80 | −0.90 |
| 3.90 | −0.56 |
| 4.00 | 0.22 |
| 4.10 | 1.65 |
| 4.20 | 3.49 |
| 4.30 | 4.89 |
| 4.40 | 4.96 |
| 4.50 | 3.74 |
| 4.60 | 2.04 |
| 4.70 | 0.63 |
| 4.80 | −0.26 |
| 4.90 | −0.74 |
| 5.00 | −0.99 |
| 5.10 | −1.12 |
| 5.20 | −1.20 |
| 5.30 | −1.26 |
| 5.40 | −1.34 |
| 5.50 | −1.40 |
| 5.60 | −1.41 |
| 5.70 | −1.31 |
| 5.80 | −1.07 |
| 5.90 | −0.68 |
| 6.00 | −0.21 |
| 6.10 | 0.16 |
| 6.20 | 0.25 |
| 6.30 | 0.04 |
| 6.40 | −0.33 |
| 6.50 | −0.71 |
| 6.60 | −1.02 |
| 6.70 | −1.21 |
| 6.80 | −1.31 |
| 6.90 | −1.29 |
| 7.00 | −1.10 |
| 7.10 | −0.62 |
| 7.20 | 0.25 |
| 7.30 | 1.46 |
| 7.40 | 2.65 |
| 7.50 | 3.33 |
| 7.60 | 3.14 |
| 7.70 | 2.21 |
| 7.80 | 0.96 |
| 7.90 | −0.13 |
| 8.00 | −0.81 |

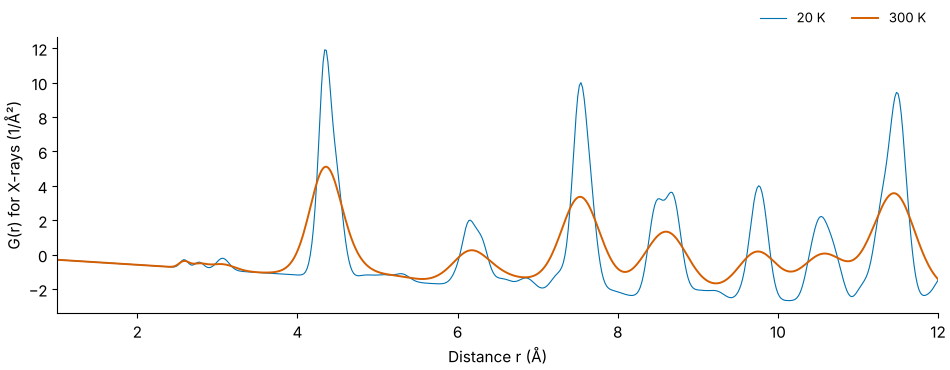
The reduced pair distribution function of S5 at 20 and 300 K, weighted for X-rays. The peaks' widths come from harmonic vibration alone, with no instrument's blur.

### Kinetic energies and isotopes

An atom's kinetic energy K is half of its share of every mode's energy, and its mean force constant is its mass times its mean square angular frequency. K exceeds the classical 3kT/2 by an amount that, when hot, goes as the force constant over the mass, so among one element's sites the stiffest draws the heavy isotopes most. Modes too soft to count elsewhere are given their classical energy here. For a nominal isotope one unit heavier than the element's mean mass m, whether or not it has one, ln β = (K/kT − 3/2)/(m + 1), to first order in the mass. For the first site below at 300 K that is (40.416/25.852 − 1.5)/(24.30 + 1) = 2.50×10⁻³. Between two phases at equilibrium the difference of their 1000 ln β is the vibrational part of the fractionation, per thousand. In the heaviest elements the nucleus's size matters more.

| Element | Atoms | Nearest neighbour (Å) | K at 20 K (meV) | K at 300 K | K at 600 K | Force constant (N/m) | 1000 ln β at 300 K | At 600 K |
| --- | --- | --- | --- | --- | --- | --- | --- | --- |
| Mg | 1 | 3.053 | 13.464 | 40.416 | 78.381 | 32 | 2.50 | 0.63 |
| Mg | 1 | 3.056 | 13.371 | 40.394 | 78.370 | 31 | 2.47 | 0.62 |
| Mg | 1 | 3.048 | 13.418 | 40.404 | 78.375 | 32 | 2.49 | 0.63 |
| Mg | 1 | 3.048 | 13.411 | 40.402 | 78.374 | 32 | 2.48 | 0.63 |
| Al | 1 | 2.570 | 24.745 | 44.420 | 80.456 | 125 | 7.80 | 2.00 |
| Al | 1 | 2.571 | 24.887 | 44.483 | 80.489 | 127 | 7.89 | 2.03 |
| Al | 1 | 2.569 | 24.868 | 44.469 | 80.482 | 126 | 7.87 | 2.02 |
| Al | 1 | 2.572 | 24.697 | 44.399 | 80.445 | 125 | 7.77 | 2.00 |
| At | 1 | 2.570 | 5.190 | 39.143 | 77.742 | 62 | 0.07 | 0.02 |
| At | 1 | 2.603 | 4.796 | 39.081 | 77.710 | 52 | 0.06 | 0.01 |
| At | 1 | 3.056 | 4.978 | 38.995 | 77.665 | 36 | 0.04 | 0.01 |
| At | 1 | 3.053 | 4.982 | 38.995 | 77.665 | 36 | 0.04 | 0.01 |
| At | 1 | 2.604 | 4.817 | 39.086 | 77.712 | 52 | 0.06 | 0.01 |
| At | 1 | 3.065 | 4.978 | 38.993 | 77.664 | 36 | 0.04 | 0.01 |
| At | 1 | 2.571 | 5.170 | 39.137 | 77.739 | 61 | 0.07 | 0.02 |
| At | 1 | 2.773 | 5.319 | 39.095 | 77.716 | 53 | 0.06 | 0.01 |
| At | 1 | 2.604 | 4.804 | 39.082 | 77.710 | 52 | 0.06 | 0.01 |
| At | 1 | 3.061 | 4.966 | 38.992 | 77.663 | 36 | 0.04 | 0.01 |
| At | 1 | 2.569 | 5.189 | 39.142 | 77.741 | 62 | 0.07 | 0.02 |
| At | 1 | 2.774 | 5.323 | 39.096 | 77.716 | 53 | 0.06 | 0.01 |
| At | 1 | 3.048 | 4.881 | 38.984 | 77.659 | 34 | 0.04 | 0.01 |
| At | 1 | 3.057 | 4.893 | 38.985 | 77.660 | 35 | 0.04 | 0.01 |
| At | 1 | 2.769 | 5.328 | 39.098 | 77.717 | 54 | 0.06 | 0.01 |
| At | 1 | 3.056 | 4.898 | 38.984 | 77.659 | 34 | 0.04 | 0.01 |
| At | 1 | 2.572 | 5.166 | 39.135 | 77.738 | 61 | 0.07 | 0.02 |
| At | 1 | 2.603 | 4.804 | 39.082 | 77.711 | 52 | 0.06 | 0.01 |
| At | 1 | 2.771 | 5.319 | 39.098 | 77.717 | 54 | 0.06 | 0.01 |
| At | 1 | 3.048 | 4.879 | 38.982 | 77.658 | 34 | 0.04 | 0.01 |

## Limits

As a test, six supercells were drawn from the harmonic phonons' own distribution of displacements, with zero-point motion. This is the rms force that the harmonic constants miss in them, as a share of the whole, at the first of 100, 300 and 600 K where it passes 40%. A large share need not shift an element's mean frequency much.

| T (K) | All atoms of S5 | Mg | Al | At |
| --- | --- | --- | --- | --- |
| 300 | 37% | 50% | 29% | 37% |
| 600 | 51% | 63% | 44% | 51% |

The motion is harmonic, so the peaks are symmetric. These values have no error bar of their own. In S5 51% of the rms force at 600 K isn't harmonic, so its values at that temperature and above are rough. For Mg in S5 50% of the rms force isn't harmonic at 300 K, so that element's motion is rough from there. No separate long-range electric term is added to the phonons, so the splitting of longitudinal from transverse optical modes is missing at Γ and rough near it. No neutron scattering length is tabulated for At in pymatgen, so no G(r) is given for neutrons.
